# The orderings of K3TaNbRuO9 on framework F3

The nominal charges in K3TaNbRuO9 are K +1, Ta +5, Nb +5, Ru +5 and O -2. This lists ways in which its elements can be arranged on one framework, each relaxed, atoms and cell together. These energies come from a learned interatomic potential, not from DFT, and are for static structures at zero pressure.

Framework F3 was taken from state S1258. In its cell of 30 atoms, Nb, Ru and Ta share sites, which gives 90 arrangements. With the shared sites taken as alike it has space group P63/mmc, and 24 symmetry operations map the cell on itself. Symmetry leaves 27 distinct ones, and all were relaxed.

The mean cell, in Å and degrees: a 5.716, b 5.716, c 13.963, α 90.0, β 90.0, γ 120.0
Its other atoms, in fractional coordinates:
K 0.000 0.000 0.058
K 0.000 0.000 0.560
K 0.667 0.334 0.203
K 0.333 0.666 0.704
K 0.334 0.667 0.413
K 0.666 0.333 0.912
O 0.165 0.835 0.229
O 0.165 0.330 0.229
O 0.670 0.835 0.229
O 0.836 0.165 0.731
O 0.835 0.672 0.731
O 0.329 0.164 0.731
O 0.165 0.329 0.889
O 0.670 0.835 0.889
O 0.164 0.835 0.889
O 0.835 0.671 0.389
O 0.329 0.164 0.389
O 0.835 0.165 0.389
O 0.480 0.520 0.059
O 0.480 0.960 0.059
O 0.040 0.520 0.059
O 0.519 0.480 0.561
O 0.520 0.039 0.561
O 0.961 0.481 0.560
The shared sites:
1 0.668 0.334 0.460
2 0.333 0.666 0.958
3 0.666 0.333 0.658
4 0.334 0.667 0.155
5 0.001 0.001 0.307
6 0.999 0.999 0.808

Each line gives the elements on the shared sites in that order, the space group before relaxing if it isn't P1, the number of arrangements that symmetry makes the same as this one, the relaxed volume in Å³/atom, and the energy in meV per atom above the lowest state of K3TaNbRuO9 that the search found. 

Nb Ta Ru Nb Ru Ta, P3m1, ×4, 13.16, +36.4
Nb Ta Ru Ru Nb Ta, P3m1, ×4, 13.28, +12.6
Ru Ru Nb Ta Nb Ta, P3m1, ×4, 13.28, +12.9
Ru Ta Ta Ru Nb Nb, P-3m1, ×2, 13.20, +32.8
Nb Ta Nb Ta Ru Ru, P-6m2, ×2, 13.07, +61.0
Ru Ta Ru Ta Nb Nb, P-6m2, ×2, 13.22, +26.0
Nb Ru Ta Ru Nb Ta, P3m1, ×4, 13.23, +22.7
Nb Ru Ru Ta Nb Ta, P3m1, ×4, 13.20, +32.2
Nb Nb Ru Ru Ta Ta, P63mc, ×2, 13.27, +10.7
Nb Ru Ru Nb Ta Ta, P-3m1, ×2, 13.20, +28.3
Ru Ru Ta Ta Nb Nb, P63mc, ×2, 13.29, +15.1
Ru Ta Nb Ru Nb Ta, P3m1, ×4, 13.21, +28.1
Nb Nb Ru Ta Ru Ta, P3m1, ×4, 13.16, +38.2
Ta Ta Nb Ru Nb Ru, P3m1, ×4, 13.17, +40.7
Ru Ta Nb Nb Ru Ta, P3m1, ×4, 13.10, +33.4
Nb Ta Ta Nb Ru Ru, P-3m1, ×2, 13.04, +61.7
Nb Ta Ru Ta Nb Ru, P3m1, ×4, 13.11, +40.0
Nb Ta Ta Ru Nb Ru, P3m1, ×4, 13.18, +42.1
Ru Nb Ru Ta Nb Ta, P3m1, ×4, 13.22, +23.2
Nb Ta Nb Ru Ru Ta, P3m1, ×4, 13.10, +33.8
Nb Ta Ru Nb Ta Ru, P3m1, ×4, 13.10, +36.4
Nb Ru Nb Ru Ta Ta, P-6m2, ×2, 13.22, +20.2
Nb Ru Ta Ta Nb Ru, P3m1, ×4, 13.11, +40.5
Nb Ru Nb Ta Ru Ta, P3m1, ×4, 13.19, +37.3
Nb Ta Ta Ru Ru Nb, P3m1, ×4, 13.10, +37.7
Ru Ta Nb Ta Nb Ru, P3m1, ×4, 13.17, +40.6
Nb Nb Ta Ta Ru Ru, P63mc, ×2, 13.04, +61.7

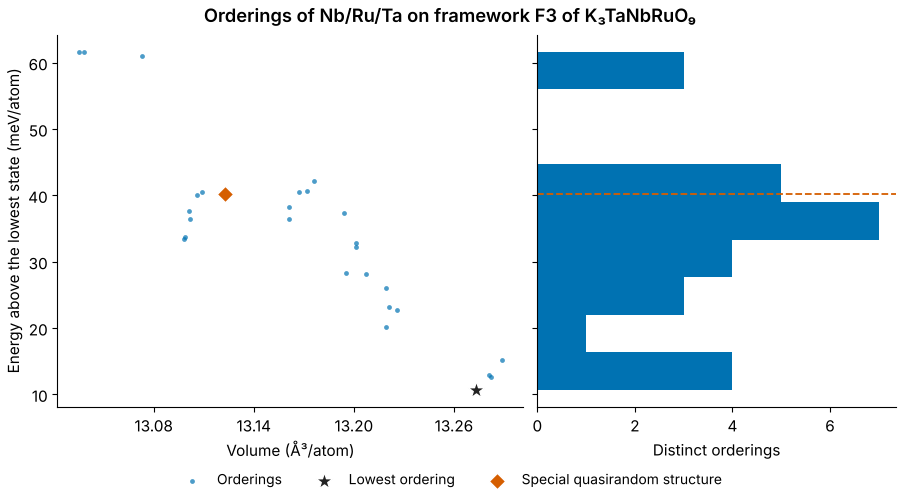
The 27 distinct orderings of Nb/Ru/Ta in the 30-atom cell of framework F3 lie from +10.7 to +61.7 meV/atom once relaxed. The special quasirandom structure lies at +40.1. The mean over all arrangements is +33.2.
